# Thermoelectric transport: Si3SnHgSe9, polymorph S52

The bands are VASP's, in r²SCAN, with a Hubbard U where the polymorph has one.

The nominal charges in Si3SnHgSe9 are Si +4, Sn +4, Hg +2 and Se -2.

## Thermoelectric transport in Si3SnHgSe9 (S52)

The values are those of state S52, which stands for the polymorph. The bands, and any rates of scattering, are those of the calculation of the carriers.

### From the bands alone

The Seebeck coefficient S is the mean entropy that a carrier takes with it, over its charge. It depends on how the time between collisions changes with energy, and not on its size, so with few carriers, all of one kind, the bands nearly settle it. Rigid bands are filled to each doping. Two simple models show how much it hangs on the scattering: one time for all carriers, and a rate in proportion to the density of states, as sound waves give. σ/τ is the conductivity for each second of that one time. A mean S is tr(σS)/tr σ, in which each direction counts by its conductivity, so off-diagonal terms can put it outside the three entries shown. The second model's rate can turn the sign of S, which is that model's doing and no prediction. Where heat excites about as many carriers as the doping gives, electrons and holes cancel in S, which then hangs on the gap and on the ratio of their times.

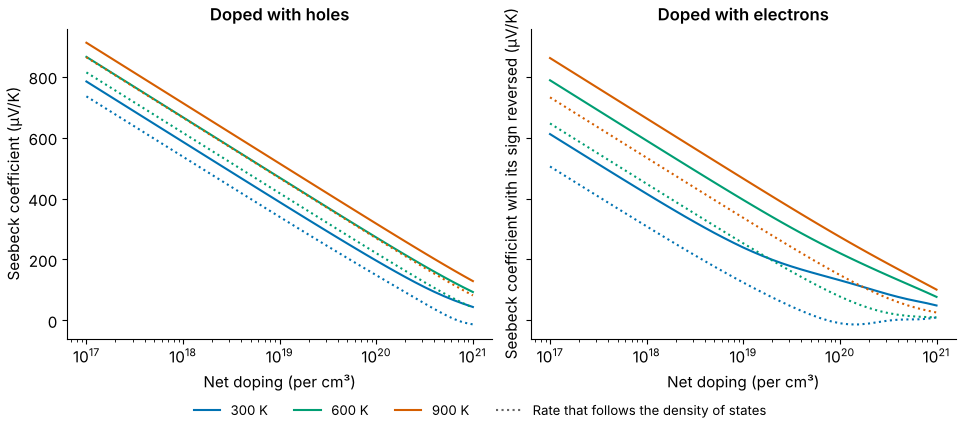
The Seebeck coefficient of Si3SnHgSe9 (S52) from its bands alone, for grains side by side. Solid lines give every carrier the same time between collisions, and dotted ones a rate of scattering in proportion to the density of states.

With holes, BoltzTraP2's sums give the following, with S in μV/K:

| T (K) | Net doping per cm³ | Fermi level into the band (eV) | S xx | S yy | S zz | Mean S | Mean S in the second model | σ/τ (S/(m s)) |
| --- | --- | --- | --- | --- | --- | --- | --- | --- |
| 300 | 10¹⁷ | −0.179 | +787 | +782 | +745 | +784 | +736 | 1.43×10¹⁵ |
| 300 | 3×10¹⁷ | −0.151 | +692 | +688 | +650 | +690 | +641 | 4.28×10¹⁵ |
| 300 | 10¹⁸ | −0.119 | +589 | +584 | +547 | +586 | +537 | 1.43×10¹⁶ |
| 300 | 3×10¹⁸ | −0.091 | +494 | +489 | +452 | +492 | +443 | 4.27×10¹⁶ |
| 300 | 10¹⁹ | −0.059 | +391 | +386 | +350 | +388 | +340 | 1.42×10¹⁷ |
| 300 | 3×10¹⁹ | −0.029 | +298 | +293 | +258 | +295 | +247 | 4.19×10¹⁷ |
| 300 | 10²⁰ | +0.008 | +199 | +194 | +165 | +196 | +148 | 1.33×10¹⁸ |
| 300 | 3×10²⁰ | +0.052 | +119 | +112 | +94 | +113 | +60 | 3.48×10¹⁸ |
| 300 | 10²¹ | +0.116 | +43 | +53 | +40 | +44 | −13 | 7.01×10¹⁸ |
| 600 | 10¹⁷ | −0.421 | +869 | +870 | +850 | +865 | +814 | 8.78×10¹⁴ |
| 600 | 3×10¹⁷ | −0.364 | +774 | +775 | +756 | +770 | +720 | 2.63×10¹⁵ |
| 600 | 10¹⁸ | −0.302 | +670 | +671 | +652 | +667 | +616 | 8.77×10¹⁵ |
| 600 | 3×10¹⁸ | −0.245 | +575 | +577 | +557 | +572 | +521 | 2.63×10¹⁶ |
| 600 | 10¹⁹ | −0.182 | +472 | +473 | +454 | +469 | +418 | 8.73×10¹⁶ |
| 600 | 3×10¹⁹ | −0.125 | +378 | +379 | +360 | +374 | +323 | 2.59×10¹⁷ |
| 600 | 10²⁰ | −0.059 | +276 | +278 | +261 | +272 | +221 | 8.32×10¹⁷ |
| 600 | 3×10²⁰ | +0.006 | +185 | +189 | +176 | +182 | +129 | 2.25×10¹⁸ |
| 600 | 10²¹ | +0.093 | +95 | +103 | +103 | +93 | +42 | 5.47×10¹⁸ |
| 900 | 10¹⁷ | −0.687 | +919 | +917 | +927 | +912 | +864 | 5.95×10¹⁴ |
| 900 | 3×10¹⁷ | −0.602 | +824 | +823 | +833 | +817 | +769 | 1.79×10¹⁵ |
| 900 | 10¹⁸ | −0.508 | +720 | +719 | +729 | +713 | +665 | 5.95×10¹⁵ |
| 900 | 3×10¹⁸ | −0.423 | +626 | +624 | +634 | +619 | +571 | 1.78×10¹⁶ |
| 900 | 10¹⁹ | −0.329 | +522 | +521 | +531 | +515 | +467 | 5.93×10¹⁶ |
| 900 | 3×10¹⁹ | −0.243 | +428 | +426 | +437 | +420 | +373 | 1.77×10¹⁷ |
| 900 | 10²⁰ | −0.148 | +325 | +323 | +336 | +318 | +269 | 5.74×10¹⁷ |
| 900 | 3×10²⁰ | −0.056 | +233 | +231 | +249 | +225 | +177 | 1.61×10¹⁸ |
| 900 | 10²¹ | +0.058 | +138 | +134 | +171 | +129 | +82 | 4.32×10¹⁸ |

With four different tenths of the k-points left out of the fit, the mean S at 300 K and 10¹⁹ holes per cm³ is +387.7, +388.6, +388.7 and +389.3.

With electrons, BoltzTraP2's sums give the following, with S in μV/K:

| T (K) | Net doping per cm³ | Fermi level into the band (eV) | S xx | S yy | S zz | Mean S | Mean S in the second model | σ/τ (S/(m s)) |
| --- | --- | --- | --- | --- | --- | --- | --- | --- |
| 300 | 10¹⁷ | −0.112 | −622 | −618 | −561 | −612 | −505 | 5.91×10¹⁵ |
| 300 | 3×10¹⁷ | −0.084 | −528 | −524 | −467 | −517 | −411 | 1.77×10¹⁶ |
| 300 | 10¹⁸ | −0.052 | −426 | −422 | −364 | −416 | −309 | 5.85×10¹⁶ |
| 300 | 3×10¹⁸ | −0.022 | −337 | −333 | −273 | −326 | −218 | 1.72×10¹⁷ |
| 300 | 10¹⁹ | +0.014 | −251 | −245 | −180 | −239 | −124 | 5.35×10¹⁷ |
| 300 | 3×10¹⁹ | +0.050 | −191 | −185 | −110 | −179 | −49 | 1.38×10¹⁸ |
| 300 | 10²⁰ | +0.097 | −141 | −134 | −58 | −132 | +10 | 3.53×10¹⁸ |
| 300 | 3×10²⁰ | +0.150 | −94 | −86 | −32 | −88 | +2 | 7.94×10¹⁸ |
| 300 | 10²¹ | +0.239 | −53 | −47 | −15 | −49 | −10 | 1.80×10¹⁹ |
| 600 | 10¹⁷ | −0.325 | −801 | −791 | −705 | −788 | −647 | 3.07×10¹⁵ |
| 600 | 3×10¹⁷ | −0.268 | −706 | −696 | −610 | −694 | −552 | 9.21×10¹⁵ |
| 600 | 10¹⁸ | −0.206 | −603 | −593 | −507 | −590 | −448 | 3.06×10¹⁶ |
| 600 | 3×10¹⁸ | −0.149 | −509 | −499 | −413 | −496 | −354 | 9.15×10¹⁶ |
| 600 | 10¹⁹ | −0.086 | −408 | −398 | −312 | −395 | −253 | 3.00×10¹⁷ |
| 600 | 3×10¹⁹ | −0.026 | −320 | −309 | −224 | −308 | −164 | 8.64×10¹⁷ |
| 600 | 10²⁰ | +0.043 | −231 | −221 | −140 | −221 | −78 | 2.59×10¹⁸ |
| 600 | 3×10²⁰ | +0.116 | −159 | −149 | −80 | −150 | −25 | 6.49×10¹⁸ |
| 600 | 10²¹ | +0.222 | −81 | −75 | −34 | −77 | −10 | 1.57×10¹⁹ |
| 900 | 10¹⁷ | −0.573 | −871 | −862 | −786 | −861 | −732 | 2.07×10¹⁵ |
| 900 | 3×10¹⁷ | −0.488 | −776 | −767 | −691 | −767 | −638 | 6.22×10¹⁵ |
| 900 | 10¹⁸ | −0.394 | −672 | −663 | −587 | −663 | −534 | 2.07×10¹⁶ |
| 900 | 3×10¹⁸ | −0.309 | −578 | −569 | −493 | −569 | −440 | 6.20×10¹⁶ |
| 900 | 10¹⁹ | −0.215 | −475 | −466 | −390 | −465 | −337 | 2.06×10¹⁷ |
| 900 | 3×10¹⁹ | −0.129 | −381 | −373 | −298 | −373 | −244 | 6.07×10¹⁷ |
| 900 | 10²⁰ | −0.031 | −282 | −274 | −202 | −274 | −149 | 1.92×10¹⁸ |
| 900 | 3×10²⁰ | +0.066 | −196 | −189 | −125 | −189 | −75 | 5.15×10¹⁸ |
| 900 | 10²¹ | +0.196 | −104 | −100 | −54 | −101 | −26 | 1.31×10¹⁹ |

With four different tenths of the k-points left out of the fit, the mean S at 300 K and 10¹⁹ electrons per cm³ is −239.1, −239.1, −239.1 and −239.0.

### Limits

The error bar on a Seebeck coefficient from the bands alone is its largest change when a tenth of the k-points is left out of the fit. That covers the sampling alone, and not the functional or the model. Along [0 0 1] the holes' mass is over 3, so their motion that way would be by hopping, and band transport's values along it aren't to be believed. Spin–orbit coupling is left out of S52, though heavy elements make up much of a band edge in the run that relaxed the cell, so that side's mass is uncertain. No power factor is given. It would need the static permittivity and the elastic constants of this cell from DFT. The bands are taken as rigid, and as they are at 0 K. Whether the crystal can be doped so far, or survives these temperatures, isn't decided here.
